# The electronic structure of Zn3Ga8Co, state by state (part 2 of 2)

Zn3Ga8Co is treated as an alloy, with no charges. A search with a learned interatomic potential found its low states, of which a few were chosen to stand for the rest. The states were relaxed in DFT (VASP 6.6.1, r²SCAN+rVV10, PAW, a cutoff of 600 eV, no spin-orbit coupling and no U), keeping their symmetry. They were picked by the potential's energies, as the lowest states of the close polymorphs and of some unlike ones, with samples of the orderings, so some low states are left out. The relaxations used a coarser k-mesh than the final energies and bands. Spins started parallel, so other magnetic orders weren't tried here. A structure is given by its space group, its conventional cell in Å and degrees, and one atom of each site, with its Wyckoff position and fractional coordinates. Wave vectors and meshes refer to the primitive cell that was calculated, which isn't always the one printed. An atom's neighbours are those within 1.2 times the distance of its nearest, with each distance scaled by the two atoms' covalent radii, and any within the sum of those radii.

F2-567, an ordering of polymorph F2, has 48 atoms in the cell that was calculated.
Its relaxation, from the learned potential's structure, with the volume in Å³/atom, the pressure in GPa, the largest force in eV/Å and the energy in meV/atom above the last step's:
16.898 -2.84 1.371 +17.46
16.562 -0.99 1.361 +13.23
16.483 -0.61 0.988 +5.33
16.405 -0.35 0.162 +0.60
16.332 +0.36 0.207 +0.96
16.358 +0.02 0.134 +0.25
16.358 -0.03 0.106 +0.25
16.351 +0.35 0.096 +0.12
16.376 -0.07 0.041 +0.07
16.385 +0.03 0.096 +0.13
16.382 -0.10 0.076 +0.10
16.362 +0.02 0.153 +0.16
16.365 -0.13 0.103 +0.04
16.341 +0.11 0.217 +0.06
16.339 +0.11 0.093 +0.07
16.344 +0.12 0.153 +0.13
16.354 -0.07 0.146 0.00
The relaxation didn't finish. Its last structure:
P1; a 6.413, b 10.840, c 12.077, α 70.0, β 84.4, γ 87.3
Zn 0.062 0.069 0.241
Zn 0.159 0.906 0.446
Zn 0.906 0.758 0.625
Zn 0.845 0.096 0.557
Zn 0.955 0.927 0.754
Zn 0.241 0.633 0.760
Zn 0.499 0.998 0.004
Zn 0.425 0.198 0.226
Zn 0.389 0.256 0.623
Zn 0.461 0.432 0.746
Zn 0.030 0.693 0.435
Zn 0.744 0.545 0.565
Ga 0.106 0.230 0.372
Ga 0.773 0.960 0.428
Ga 0.739 0.357 0.240
Ga 0.537 0.179 0.430
Ga 0.373 0.002 0.776
Ga 0.469 0.831 0.568
Ga 0.585 0.805 0.768
Ga 0.240 0.044 0.571
Ga 0.557 0.557 0.895
Ga 0.810 0.221 0.094
Ga 0.425 0.441 0.096
Ga 0.191 0.765 0.901
Ga 0.752 0.755 0.001
Ga 0.617 0.994 0.230
Ga 0.628 0.740 0.381
Ga 0.543 0.568 0.244
Ga 0.646 0.400 0.449
Ga 0.344 0.611 0.555
Ga 0.248 0.467 0.435
Ga 0.253 0.857 0.247
Ga 0.873 0.511 0.762
Ga 0.741 0.134 0.760
Ga 0.963 0.318 0.569
Ga 0.087 0.311 0.772
Ga 0.059 0.061 0.897
Ga 0.315 0.739 0.089
Ga 0.931 0.946 0.099
Ga 0.988 0.496 0.998
Ga 0.684 0.274 0.901
Ga 0.259 0.239 0.009
Ga 0.125 0.494 0.231
Ga 0.938 0.698 0.230
Co 0.891 0.683 0.850
Co 0.087 0.316 0.157
Co 0.395 0.187 0.843
Co 0.605 0.803 0.167
Zn has 2 to 10 neighbours at 2.41–2.97 Å (uncounted ones from 2.89); Ga has 2 to 8 neighbours at 2.31–2.95 Å (uncounted ones from 2.80); Co has 9 neighbours at 2.31–2.56 Å.

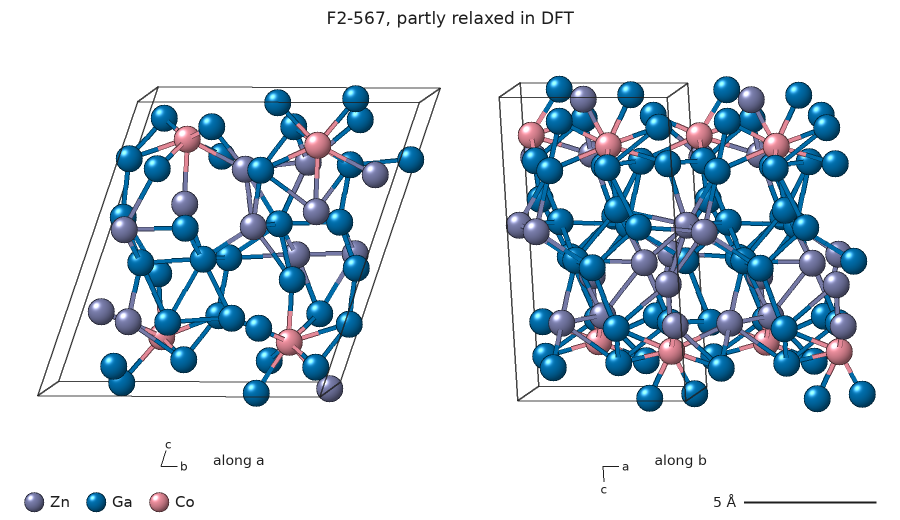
F2-567, partly relaxed in DFT, seen along a (left) and along b (right), with its conventional cell outlined.

Volume 16.35 Å³/atom. Energy +6.6 meV/atom above DFT's lowest, where the learned potential had +12.3 above its own lowest of these.
On the final k-mesh, 4×2×2, the largest force is 0.081 eV/Å.
It is a metal, with 0.224 states per eV and atom at the Fermi level, whose weight in the atoms' spheres is 30% Co d, 23% Ga p, 22% Ga s, 11% Zn p and 5% Zn s.
The relaxation and the bands in r²SCAN+rVV10 took 4308 s on 60 CPU cores (Intel(R) Xeon(R) Processor), not counting earlier runs of it.
The density of states per eV and atom, smeared by 0.1 eV, against the energy in eV from the Fermi level. An orbital's share counts only what lies in the atoms' spheres. Energies with no states are left out. Columns: total, Co d, Ga s, Ga p, Zn d.
-8.0: 2.35 0.00 0.07 0.01 2.05
-7.8: 2.98 0.00 0.05 0.01 2.70
-7.6: 2.96 0.00 0.05 0.01 2.71
-7.4: 1.65 0.00 0.05 0.01 1.45
-7.2: 0.50 0.00 0.06 0.01 0.32
-7.0: 0.31 0.00 0.06 0.01 0.13
-6.8: 0.33 0.00 0.08 0.01 0.10
-6.6: 0.27 0.00 0.07 0.01 0.06
-6.4: 0.23 0.00 0.07 0.01 0.04
-6.2: 0.22 0.00 0.07 0.01 0.03
-6.0: 0.27 0.00 0.08 0.01 0.03
-5.8: 0.30 0.01 0.09 0.02 0.03
-5.6: 0.29 0.01 0.09 0.02 0.03
-5.4: 0.26 0.01 0.08 0.02 0.02
-5.2: 0.25 0.01 0.07 0.02 0.02
-5.0: 0.26 0.01 0.07 0.02 0.02
-4.8: 0.28 0.01 0.07 0.02 0.01
-4.6: 0.30 0.02 0.07 0.02 0.01
-4.4: 0.27 0.02 0.07 0.02 0.01
-4.2: 0.32 0.03 0.07 0.03 0.01
-4.0: 0.32 0.03 0.07 0.03 0.01
-3.8: 0.29 0.03 0.06 0.03 0.01
-3.6: 0.30 0.04 0.05 0.03 0.01
-3.4: 0.33 0.05 0.05 0.03 0.01
-3.2: 0.36 0.07 0.05 0.04 0.01
-3.0: 0.42 0.10 0.05 0.04 0.01
-2.8: 0.46 0.13 0.05 0.05 0.01
-2.6: 0.58 0.20 0.04 0.06 0.01
-2.4: 0.65 0.26 0.03 0.06 0.01
-2.2: 0.66 0.28 0.03 0.06 0.01
-2.0: 0.64 0.27 0.03 0.06 0.01
-1.8: 0.69 0.30 0.03 0.06 0.01
-1.6: 0.66 0.25 0.03 0.06 0.01
-1.4: 0.62 0.21 0.03 0.06 0.01
-1.2: 0.46 0.14 0.03 0.05 0.01
-1.0: 0.37 0.10 0.02 0.04 0.01
-0.8: 0.32 0.08 0.02 0.04 0.01
-0.6: 0.32 0.07 0.03 0.04 0.01
-0.4: 0.30 0.05 0.03 0.04 0.01
-0.2: 0.23 0.04 0.03 0.03 0.01
0.0: 0.22 0.04 0.03 0.03 0.01
0.2: 0.25 0.04 0.03 0.03 0.01
0.4: 0.25 0.03 0.04 0.03 0.01
0.6: 0.35 0.06 0.06 0.04 0.01
0.8: 0.33 0.06 0.06 0.04 0.01
1.0: 0.33 0.06 0.06 0.04 0.01
1.2: 0.38 0.06 0.07 0.04 0.01
1.4: 0.35 0.05 0.07 0.04 0.01
1.6: 0.40 0.05 0.09 0.05 0.01
1.8: 0.35 0.04 0.08 0.04 0.01
2.0: 0.42 0.04 0.09 0.05 0.01
2.2: 0.39 0.04 0.08 0.05 0.01
2.4: 0.37 0.03 0.09 0.04 0.01
2.6: 0.34 0.03 0.08 0.04 0.01
2.8: 0.35 0.02 0.07 0.05 0.01
3.0: 0.42 0.03 0.08 0.06 0.01
3.2: 0.39 0.02 0.07 0.05 0.01
3.4: 0.39 0.02 0.08 0.05 0.01
3.6: 0.41 0.02 0.09 0.06 0.01
3.8: 0.45 0.02 0.09 0.06 0.01
4.0: 0.40 0.02 0.08 0.06 0.01
4.2: 0.42 0.01 0.08 0.06 0.01
4.4: 0.41 0.01 0.08 0.06 0.01
4.6: 0.41 0.01 0.08 0.06 0.01
4.8: 0.45 0.01 0.08 0.07 0.01
5.0: 0.39 0.01 0.07 0.06 0.01
5.2: 0.41 0.01 0.07 0.06 0.01
5.4: 0.42 0.01 0.06 0.07 0.01
5.6: 0.39 0.01 0.06 0.06 0.01

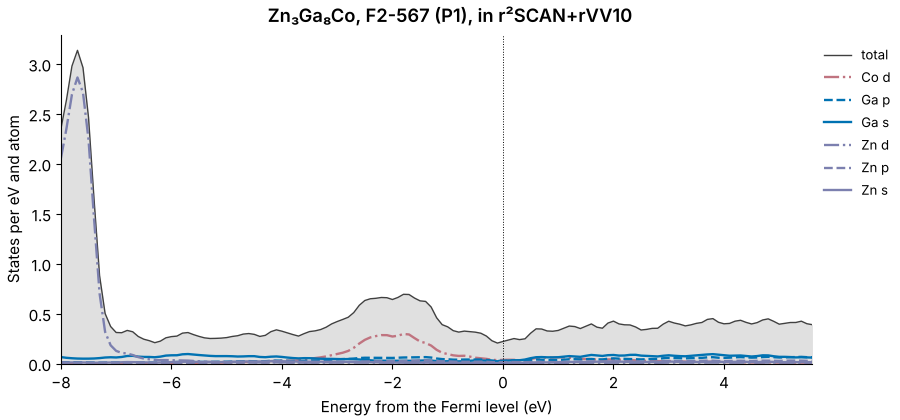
Density of states of F2-567, smeared by 0.1 eV. It is a metal. No bands along a path were calculated for this cell of 48 atoms.

F3-1, one ordering of polymorph F3, has 48 atoms in the cell that was calculated.
The relaxation didn't finish. Its last structure:
P1; a 6.326, b 6.326, c 19.115, α 90.0, β 90.0, γ 90.0
Zn 0.000 0.001 0.998
Zn 0.999 0.001 0.249
Zn 0.499 0.507 0.251
Zn 0.499 0.501 0.002
Zn 0.498 0.500 0.375
Zn 0.498 0.501 0.126
Zn 0.998 0.001 0.875
Zn 0.999 0.002 0.501
Zn 0.999 0.000 0.752
Zn 0.499 0.501 0.748
Zn 0.499 0.506 0.500
Zn 0.498 0.501 0.624
Ga 0.136 0.337 0.431
Ga 0.662 0.864 0.180
Ga 0.334 0.140 0.180
Ga 0.861 0.667 0.431
Ga 0.136 0.665 0.180
Ga 0.333 0.864 0.431
Ga 0.663 0.139 0.431
Ga 0.860 0.337 0.180
Ga 0.861 0.667 0.069
Ga 0.333 0.140 0.320
Ga 0.663 0.865 0.320
Ga 0.135 0.336 0.069
Ga 0.333 0.864 0.069
Ga 0.135 0.667 0.320
Ga 0.860 0.336 0.320
Ga 0.664 0.138 0.069
Ga 0.164 0.365 0.931
Ga 0.663 0.865 0.681
Ga 0.333 0.139 0.681
Ga 0.832 0.638 0.931
Ga 0.135 0.666 0.681
Ga 0.362 0.835 0.931
Ga 0.634 0.167 0.931
Ga 0.861 0.336 0.681
Ga 0.860 0.666 0.571
Ga 0.362 0.167 0.819
Ga 0.634 0.836 0.820
Ga 0.136 0.338 0.571
Ga 0.334 0.864 0.571
Ga 0.164 0.637 0.819
Ga 0.832 0.365 0.820
Ga 0.662 0.140 0.570
Co 0.998 0.001 0.375
Co 0.998 0.001 0.123
Co 0.998 0.001 0.627
Co 0.498 0.501 0.875
Zn has 6 to 10 neighbours at 2.35–2.85 Å (uncounted ones from 2.83); Ga has 8 or 9 neighbours at 2.51–2.98 Å (uncounted ones from 2.97); Co has 10 neighbours at 2.39–2.54 Å.
Volume 15.94 Å³/atom. Energy +21.8 meV/atom above DFT's lowest, where the learned potential had +2.6 above its own lowest of these.
On the final k-mesh, 5×5×2, the largest force is 0.102 eV/Å.
It is a metal, with 0.327 states per eV and atom at the Fermi level, whose weight in the atoms' spheres is 31% Co d, 25% Ga s, 21% Ga p, 8% Zn p and 5% Zn s.
The relaxation and the bands in r²SCAN+rVV10 took 7175 s on 60 CPU cores (Intel(R) Xeon(R) Processor), not counting earlier runs of it.

F3-12, an ordering of polymorph F3, has 48 atoms in the cell that was calculated.
The relaxation didn't finish. Its last structure:
P1; a 6.341, b 6.345, c 19.008, α 90.1, β 90.0, γ 90.1
Zn 0.004 0.002 0.999
Zn 0.002 0.989 0.250
Zn 0.484 0.499 0.250
Zn 0.508 0.499 0.003
Zn 0.503 0.498 0.375
Zn 0.507 0.498 0.127
Zn 0.148 0.663 0.181
Zn 0.006 0.000 0.875
Zn 0.001 0.001 0.752
Zn 0.505 0.501 0.749
Zn 0.502 0.488 0.500
Zn 0.500 0.500 0.625
Ga 0.862 0.657 0.429
Ga 0.335 0.134 0.180
Ga 0.667 0.862 0.180
Ga 0.140 0.341 0.429
Ga 0.862 0.332 0.180
Ga 0.660 0.138 0.430
Ga 0.340 0.853 0.430
Ga 0.142 0.337 0.071
Ga 0.666 0.861 0.320
Ga 0.334 0.134 0.320
Ga 0.874 0.665 0.073
Ga 0.666 0.135 0.070
Ga 0.862 0.330 0.318
Ga 0.137 0.662 0.318
Ga 0.332 0.858 0.071
Ga 0.002 0.999 0.501
Ga 0.839 0.637 0.933
Ga 0.335 0.137 0.681
Ga 0.667 0.863 0.682
Ga 0.171 0.365 0.932
Ga 0.865 0.335 0.681
Ga 0.641 0.165 0.931
Ga 0.367 0.833 0.932
Ga 0.138 0.667 0.681
Ga 0.141 0.343 0.571
Ga 0.640 0.835 0.821
Ga 0.366 0.166 0.820
Ga 0.859 0.658 0.571
Ga 0.659 0.138 0.571
Ga 0.840 0.366 0.821
Ga 0.169 0.636 0.820
Ga 0.344 0.857 0.571
Co 0.001 0.000 0.378
Co 0.001 0.003 0.124
Co 0.000 0.000 0.625
Co 0.504 0.500 0.876
Zn has 4 to 10 neighbours at 2.35–2.93 Å (uncounted ones from 2.83); Ga has 8 to 10 neighbours at 2.34–2.99 Å (uncounted ones from 2.96); Co has 10 neighbours at 2.34–2.59 Å.
Volume 15.93 Å³/atom. Energy +20.7 meV/atom above DFT's lowest, where the learned potential had +7.4 above its own lowest of these.
On the final k-mesh, 4×4×2, the largest force is 0.122 eV/Å.
It is a metal, with 0.265 states per eV and atom at the Fermi level, whose weight in the atoms' spheres is 33% Co d, 24% Ga s, 21% Ga p, 8% Zn p and 5% Zn s.
The relaxation and the bands in r²SCAN+rVV10 took 24027 s on 60 CPU cores (AMD EPYC), not counting earlier runs of it.

F3-123, an ordering of polymorph F3, has 48 atoms in the cell that was calculated.
The relaxation didn't finish. Its last structure:
P1; a 6.288, b 6.288, c 19.257, α 89.8, β 89.9, γ 89.8
Zn 0.998 0.010 0.998
Zn 0.499 0.515 0.250
Zn 0.501 0.505 0.375
Zn 0.505 0.506 0.124
Zn 0.855 0.661 0.430
Zn 0.997 0.993 0.874
Zn 0.998 0.000 0.751
Zn 0.505 0.499 0.750
Zn 0.520 0.490 0.500
Zn 0.498 0.497 0.625
Zn 0.351 0.848 0.928
Zn 0.159 0.344 0.929
Ga 0.002 0.007 0.251
Ga 0.471 0.515 0.998
Ga 0.347 0.863 0.430
Ga 0.862 0.352 0.181
Ga 0.145 0.665 0.180
Ga 0.664 0.142 0.430
Ga 0.658 0.865 0.180
Ga 0.144 0.343 0.430
Ga 0.343 0.149 0.179
Ga 0.664 0.139 0.070
Ga 0.138 0.664 0.324
Ga 0.862 0.351 0.322
Ga 0.332 0.877 0.066
Ga 0.867 0.675 0.069
Ga 0.664 0.864 0.322
Ga 0.347 0.145 0.320
Ga 0.125 0.342 0.067
Ga 0.001 0.989 0.499
Ga 0.866 0.335 0.680
Ga 0.136 0.662 0.683
Ga 0.640 0.163 0.931
Ga 0.666 0.858 0.682
Ga 0.840 0.635 0.932
Ga 0.336 0.133 0.682
Ga 0.659 0.134 0.571
Ga 0.169 0.629 0.824
Ga 0.843 0.363 0.821
Ga 0.345 0.856 0.571
Ga 0.864 0.653 0.570
Ga 0.632 0.835 0.823
Ga 0.365 0.163 0.821
Ga 0.146 0.337 0.569
Co 0.005 0.009 0.375
Co 0.000 0.007 0.127
Co 0.002 0.998 0.624
Co 0.508 0.496 0.876
Zn has 7 to 10 neighbours at 2.37–2.89 Å (uncounted ones from 2.87); Ga has 8 to 10 neighbours at 2.36–3.01 Å (uncounted ones from 2.94); Co has 10 neighbours at 2.36–2.62 Å.
Volume 15.86 Å³/atom. Energy +26.4 meV/atom above DFT's lowest, where the learned potential had +13.9 above its own lowest of these.
On the final k-mesh, 4×4×1, the largest force is 0.116 eV/Å.
It is a metal, with 0.227 states per eV and atom at the Fermi level, whose weight in the atoms' spheres is 32% Co d, 28% Ga s, 17% Ga p, 8% Zn p and 6% Zn s.
The relaxation and the bands in r²SCAN+rVV10 took 17086 s on 60 CPU cores (Intel(R) Xeon(R) Processor), not counting earlier runs of it.

F3-230, an ordering of polymorph F3, has 48 atoms in the cell that was calculated.
The relaxation didn't finish. Its last structure:
P1; a 6.291, b 6.293, c 19.310, α 89.8, β 89.8, γ 89.6
Zn 0.998 0.971 0.001
Zn 0.501 0.494 0.002
Zn 0.490 0.499 0.375
Zn 0.487 0.494 0.125
Zn 0.852 0.343 0.177
Zn 0.664 0.856 0.319
Zn 0.844 0.657 0.072
Zn 0.997 0.000 0.877
Zn 0.001 0.006 0.752
Zn 0.496 0.502 0.749
Zn 0.493 0.500 0.625
Zn 0.858 0.662 0.572
Ga 0.992 0.010 0.250
Ga 0.522 0.516 0.249
Ga 0.662 0.129 0.426
Ga 0.126 0.656 0.176
Ga 0.345 0.860 0.429
Ga 0.341 0.135 0.180
Ga 0.136 0.340 0.431
Ga 0.867 0.662 0.429
Ga 0.662 0.866 0.179
Ga 0.339 0.861 0.070
Ga 0.865 0.345 0.319
Ga 0.138 0.664 0.317
Ga 0.670 0.133 0.069
Ga 0.125 0.328 0.071
Ga 0.342 0.139 0.320
Ga 0.004 0.992 0.501
Ga 0.538 0.489 0.501
Ga 0.633 0.157 0.931
Ga 0.129 0.666 0.680
Ga 0.859 0.340 0.680
Ga 0.358 0.831 0.931
Ga 0.336 0.136 0.681
Ga 0.160 0.360 0.934
Ga 0.832 0.629 0.933
Ga 0.668 0.863 0.683
Ga 0.343 0.861 0.572
Ga 0.833 0.365 0.820
Ga 0.157 0.632 0.820
Ga 0.660 0.128 0.572
Ga 0.136 0.344 0.571
Ga 0.361 0.162 0.821
Ga 0.636 0.832 0.822
Co 0.003 0.002 0.376
Co 0.004 0.998 0.127
Co 0.000 0.006 0.625
Co 0.493 0.495 0.876
Zn has 8 to 10 neighbours at 2.38–2.91 Å (uncounted ones from 2.90); Ga has 6 to 10 neighbours at 2.38–3.00 Å (uncounted ones from 2.90); Co has 10 neighbours at 2.38–2.61 Å.
Volume 15.93 Å³/atom. Energy +34.0 meV/atom above DFT's lowest, where the learned potential had +19.7 above its own lowest of these.
On the final k-mesh, 4×4×1, the largest force is 0.112 eV/Å.
It is a metal, with 0.254 states per eV and atom at the Fermi level, whose weight in the atoms' spheres is 30% Co d, 30% Ga s, 17% Ga p, 8% Zn p and 6% Zn s.
The relaxation and the bands in r²SCAN+rVV10 took 20022 s on 60 CPU cores (Intel(R) Xeon(R) Processor), not counting earlier runs of it.

F3-326, an ordering of polymorph F3, has 48 atoms in the cell that was calculated.
The relaxation didn't finish. Its last structure:
P1; a 6.271, b 6.279, c 19.456, α 89.9, β 89.8, γ 89.8
Zn 0.995 0.024 0.000
Zn 0.999 0.990 0.250
Zn 0.482 0.480 0.249
Zn 0.504 0.487 0.002
Zn 0.508 0.501 0.373
Zn 0.506 0.498 0.126
Zn 0.154 0.333 0.071
Zn 0.014 0.041 0.752
Zn 0.508 0.522 0.748
Zn 0.866 0.349 0.679
Zn 0.642 0.163 0.930
Zn 0.130 0.343 0.575
Ga 0.857 0.660 0.435
Ga 0.334 0.126 0.178
Ga 0.661 0.857 0.180
Ga 0.122 0.341 0.427
Ga 0.869 0.328 0.175
Ga 0.659 0.133 0.429
Ga 0.343 0.857 0.431
Ga 0.137 0.653 0.178
Ga 0.666 0.856 0.319
Ga 0.334 0.130 0.319
Ga 0.865 0.662 0.068
Ga 0.659 0.130 0.069
Ga 0.861 0.333 0.314
Ga 0.133 0.657 0.321
Ga 0.329 0.857 0.067
Ga 0.009 0.986 0.876
Ga 0.005 0.007 0.502
Ga 0.459 0.459 0.497
Ga 0.508 0.516 0.623
Ga 0.839 0.610 0.933
Ga 0.340 0.143 0.680
Ga 0.679 0.886 0.688
Ga 0.177 0.363 0.933
Ga 0.375 0.830 0.932
Ga 0.134 0.676 0.685
Ga 0.639 0.841 0.825
Ga 0.383 0.171 0.819
Ga 0.872 0.664 0.575
Ga 0.667 0.134 0.574
Ga 0.836 0.375 0.816
Ga 0.169 0.624 0.820
Ga 0.345 0.873 0.572
Co 0.000 0.997 0.378
Co 0.999 0.988 0.124
Co 0.006 0.001 0.626
Co 0.505 0.501 0.874
Zn has 7 to 10 neighbours at 2.40–2.91 Å (uncounted ones from 2.92); Ga has 7 to 10 neighbours at 2.42–2.97 Å (uncounted ones from 2.91); Co has 10 neighbours at 2.42–2.60 Å.
Volume 15.96 Å³/atom. Energy +40.3 meV/atom above DFT's lowest, where the learned potential had +23.4 above its own lowest of these.
On the final k-mesh, 4×4×1, the largest force is 0.149 eV/Å.
It is a metal, with 0.280 states per eV and atom at the Fermi level, whose weight in the atoms' spheres is 30% Ga s, 29% Co d, 18% Ga p, 8% Zn p and 6% Zn s.
The relaxation and the bands in r²SCAN+rVV10 took 2647 s on 60 CPU cores (Intel(R) Xeon(R) Processor), not counting earlier runs of it.

F3-447, an ordering of polymorph F3, has 48 atoms in the cell that was calculated.
The relaxation didn't finish. Its last structure:
P1; a 6.398, b 6.399, c 19.009, α 89.8, β 90.0, γ 90.0
Zn 0.011 0.992 0.001
Zn 0.480 0.449 0.749
Zn 0.501 0.495 0.000
Zn 0.505 0.512 0.626
Zn 0.666 0.137 0.820
Zn 0.146 0.335 0.678
Zn 0.659 0.135 0.678
Zn 0.993 0.002 0.125
Zn 0.502 0.504 0.375
Zn 0.157 0.363 0.178
Zn 0.338 0.136 0.429
Zn 0.363 0.848 0.178
Ga 0.991 0.006 0.748
Ga 0.512 0.513 0.873
Ga 0.339 0.130 0.572
Ga 0.875 0.662 0.819
Ga 0.137 0.339 0.819
Ga 0.661 0.864 0.570
Ga 0.868 0.330 0.572
Ga 0.136 0.652 0.571
Ga 0.342 0.867 0.818
Ga 0.674 0.877 0.930
Ga 0.861 0.658 0.680
Ga 0.343 0.133 0.930
Ga 0.875 0.330 0.932
Ga 0.336 0.858 0.680
Ga 0.137 0.661 0.931
Ga 0.006 0.992 0.499
Ga 0.009 0.004 0.250
Ga 0.482 0.511 0.249
Ga 0.499 0.456 0.501
Ga 0.363 0.166 0.071
Ga 0.862 0.662 0.318
Ga 0.134 0.340 0.319
Ga 0.631 0.839 0.069
Ga 0.662 0.136 0.319
Ga 0.840 0.367 0.071
Ga 0.167 0.636 0.071
Ga 0.340 0.871 0.320
Ga 0.658 0.859 0.430
Ga 0.834 0.638 0.180
Ga 0.868 0.335 0.430
Ga 0.634 0.169 0.180
Ga 0.135 0.656 0.428
Co 0.002 0.994 0.623
Co 0.011 0.001 0.874
Co 0.996 0.998 0.374
Co 0.502 0.504 0.126
Zn has 6 to 10 neighbours at 2.37–2.94 Å (uncounted ones from 2.85); Ga has 6 to 10 neighbours at 2.34–3.01 Å (uncounted ones from 2.82); Co has 10 neighbours at 2.34–2.60 Å.
Volume 16.21 Å³/atom. Energy +37.6 meV/atom above DFT's lowest, where the learned potential had +26.9 above its own lowest of these.
On the final k-mesh, 4×4×2, the largest force is 0.254 eV/Å.
It is a metal, with 0.292 states per eV and atom at the Fermi level (0.146 up and 0.146 down), whose weight in the atoms' spheres is 32% Co d, 24% Ga s, 19% Ga p, 9% Zn p and 6% Zn s.
The net moment's size is 0.00 μB for the 48 atoms.
The relaxation and the bands in r²SCAN+rVV10 took 10778 s on 60 CPU cores (AMD EPYC), not counting earlier runs of it.

S122, an ordered state, has 48 atoms in the cell that was calculated.
Its relaxation, from the learned potential's structure, with the volume in Å³/atom, the pressure in GPa, the largest force in eV/Å and the energy in meV/atom above the last step's:
16.253 -2.65 0.169 +5.17
15.930 -1.27 0.169 +2.08
15.808 -0.15 0.052 +0.17
15.821 -0.20 0.046 +0.01
15.801 -0.08 0.086 -0.01
15.792 +0.02 0.212 +0.04
15.799 -0.07 0.027 0.00
Relaxed:
I222; a 8.760, b 8.811, c 19.650, α 90.0, β 90.0, γ 90.0
Zn 2b 0.500 0.000 0.000
Zn 4j 0.500 0.000 0.875
Zn 4i 0.500 0.500 0.626
Zn 4i 0.500 0.500 0.751
Zn 2a 0.000 0.000 0.000
Zn 4j 0.000 0.500 0.876
Zn 4i 0.000 0.000 0.625
Ga 8k 0.599 0.764 0.806
Ga 8k 0.598 0.237 0.555
Ga 8k 0.749 0.612 0.559
Ga 8k 0.764 0.397 0.806
Ga 8k 0.400 0.763 0.694
Ga 8k 0.762 0.597 0.696
Ga 8k 0.098 0.764 0.555
Ga 8k 0.249 0.089 0.554
Co 4j 0.000 0.500 0.751
Co 2d 0.000 0.500 0.000
Co 2c 0.500 0.500 0.000
Zn has 10 neighbours at 2.43–2.84 Å; Ga has 8 or 9 neighbours at 2.50–3.03 Å (uncounted ones from 2.98); Co has 10 neighbours at 2.43–2.56 Å.

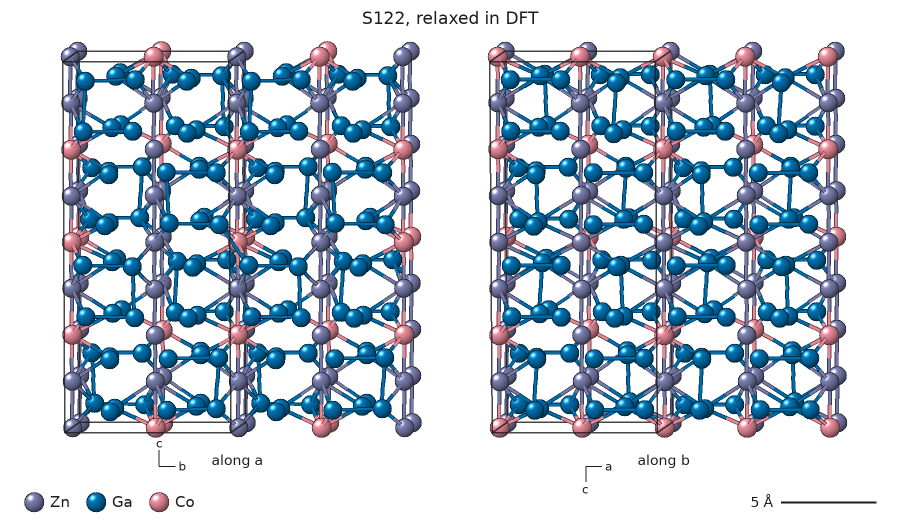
S122, relaxed in DFT, seen along a (left) and along b (right), with its conventional cell outlined.

Volume 15.80 Å³/atom. Energy +18.9 meV/atom above DFT's lowest, where the learned potential had +7.9 above its own lowest of these.
On the final k-mesh, 3×3×3, the largest force is 0.055 eV/Å.
It is a metal, with 0.289 states per eV and atom at the Fermi level (0.144 up and 0.144 down), whose weight in the atoms' spheres is 29% Co d, 23% Ga s, 22% Ga p, 9% Zn p and 6% Zn s.
The net moment's size is 0.01 μB for the 48 atoms.
The relaxation and the bands in r²SCAN+rVV10 took 4401 s on 60 CPU cores (Intel(R) Xeon(R) Processor), not counting earlier runs of it.
The density of states per eV and atom, smeared by 0.1 eV, against the energy in eV from the Fermi level. An orbital's share counts only what lies in the atoms' spheres. Energies with no states are left out. Columns: total, Co d, Zn d, Ga s, Ga p, up, down.
-8.0: 2.95 0.01 2.63 0.06 0.02 1.48 1.48
-7.8: 3.17 0.00 2.90 0.04 0.01 1.59 1.59
-7.6: 1.60 0.00 1.40 0.04 0.01 0.80 0.80
-7.4: 0.57 0.00 0.39 0.05 0.01 0.28 0.28
-7.2: 0.31 0.00 0.13 0.06 0.01 0.16 0.16
-7.0: 0.23 0.00 0.07 0.05 0.01 0.11 0.11
-6.8: 0.28 0.00 0.06 0.07 0.01 0.14 0.14
-6.6: 0.27 0.00 0.05 0.07 0.01 0.13 0.13
-6.4: 0.27 0.00 0.04 0.07 0.01 0.13 0.13
-6.2: 0.27 0.00 0.04 0.08 0.01 0.13 0.13
-6.0: 0.24 0.00 0.03 0.08 0.01 0.12 0.12
-5.8: 0.26 0.00 0.03 0.08 0.01 0.13 0.13
-5.6: 0.18 0.00 0.01 0.05 0.01 0.09 0.09
-5.4: 0.20 0.01 0.02 0.06 0.01 0.10 0.10
-5.2: 0.31 0.01 0.02 0.09 0.02 0.16 0.16
-5.0: 0.45 0.01 0.03 0.13 0.03 0.23 0.23
-4.8: 0.30 0.01 0.02 0.08 0.02 0.15 0.15
-4.6: 0.13 0.00 0.01 0.03 0.01 0.06 0.06
-4.4: 0.22 0.01 0.01 0.05 0.02 0.11 0.11
-4.2: 0.34 0.02 0.02 0.08 0.03 0.17 0.17
-4.0: 0.28 0.02 0.01 0.06 0.02 0.14 0.14
-3.8: 0.23 0.02 0.01 0.05 0.02 0.11 0.11
-3.6: 0.30 0.03 0.01 0.07 0.03 0.15 0.15
-3.4: 0.34 0.04 0.01 0.07 0.03 0.17 0.17
-3.2: 0.34 0.05 0.01 0.05 0.03 0.17 0.17
-3.0: 0.44 0.07 0.01 0.05 0.05 0.22 0.22
-2.8: 0.42 0.08 0.01 0.04 0.05 0.21 0.21
-2.6: 0.43 0.10 0.01 0.04 0.04 0.21 0.21
-2.4: 0.45 0.12 0.01 0.04 0.04 0.22 0.22
-2.2: 0.53 0.19 0.01 0.04 0.04 0.26 0.26
-2.0: 0.56 0.23 0.01 0.03 0.04 0.28 0.28
-1.8: 0.63 0.27 0.01 0.04 0.05 0.31 0.31
-1.6: 0.72 0.35 0.01 0.03 0.05 0.36 0.36
-1.4: 0.60 0.29 0.01 0.03 0.05 0.30 0.30
-1.2: 0.58 0.24 0.01 0.04 0.05 0.29 0.29
-1.0: 0.55 0.21 0.01 0.04 0.05 0.28 0.28
-0.8: 0.44 0.14 0.01 0.04 0.05 0.22 0.22
-0.6: 0.50 0.13 0.01 0.06 0.06 0.25 0.25
-0.4: 0.40 0.10 0.01 0.05 0.05 0.20 0.20
-0.2: 0.26 0.05 0.01 0.03 0.03 0.13 0.13
0.0: 0.31 0.05 0.01 0.04 0.04 0.15 0.15
0.2: 0.28 0.04 0.01 0.04 0.04 0.14 0.14
0.4: 0.26 0.04 0.01 0.04 0.03 0.13 0.13
0.6: 0.22 0.04 0.01 0.05 0.03 0.11 0.11
0.8: 0.24 0.04 0.01 0.05 0.03 0.12 0.12
1.0: 0.30 0.04 0.01 0.06 0.04 0.15 0.15
1.2: 0.43 0.04 0.01 0.09 0.05 0.22 0.21
1.4: 0.49 0.07 0.02 0.09 0.06 0.24 0.24
1.6: 0.37 0.05 0.01 0.07 0.04 0.19 0.19
1.8: 0.34 0.04 0.01 0.08 0.04 0.17 0.17
2.0: 0.33 0.03 0.01 0.09 0.04 0.16 0.16
2.2: 0.35 0.03 0.01 0.08 0.04 0.17 0.17
2.4: 0.31 0.03 0.01 0.06 0.04 0.16 0.16
2.6: 0.44 0.03 0.01 0.09 0.06 0.22 0.22
2.8: 0.38 0.03 0.01 0.07 0.05 0.19 0.19
3.0: 0.31 0.02 0.01 0.04 0.04 0.15 0.15
3.2: 0.38 0.03 0.01 0.06 0.05 0.19 0.19
3.4: 0.46 0.03 0.01 0.07 0.07 0.23 0.23
3.6: 0.41 0.02 0.01 0.08 0.06 0.21 0.21
3.8: 0.35 0.02 0.01 0.06 0.05 0.17 0.17
4.0: 0.33 0.02 0.01 0.06 0.05 0.17 0.17
4.2: 0.38 0.02 0.01 0.07 0.06 0.19 0.19
4.4: 0.43 0.02 0.01 0.07 0.07 0.22 0.21
4.6: 0.37 0.02 0.01 0.05 0.06 0.19 0.19
4.8: 0.37 0.01 0.01 0.05 0.06 0.18 0.18
5.0: 0.45 0.02 0.01 0.08 0.07 0.23 0.23
5.2: 0.43 0.02 0.01 0.06 0.07 0.22 0.22
5.4: 0.43 0.02 0.01 0.06 0.07 0.22 0.22
5.6: 0.44 0.01 0.01 0.06 0.07 0.22 0.22
5.8: 0.40 0.01 0.01 0.06 0.06 0.20 0.20
6.0: 0.39 0.01 0.01 0.04 0.06 0.19 0.19
6.2: 0.41 0.01 0.01 0.05 0.07 0.21 0.21

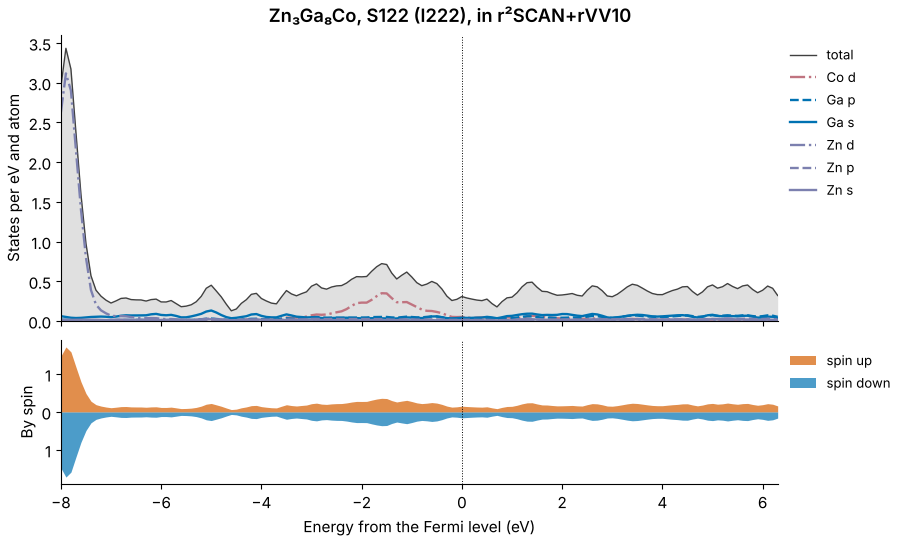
Density of states of S122, smeared by 0.1 eV. It is a metal. No bands along a path were calculated for this cell of 48 atoms.

S131, an ordered state, has 24 atoms in the cell that was calculated.
Relaxed:
P-1; a 6.242, b 6.500, c 11.066, α 85.8, β 75.3, γ 61.3
Zn 2i 0.238 0.376 0.128
Zn 1d 0.500 0.000 0.000
Zn 2i 0.025 0.268 0.728
Zn 1h 0.500 0.500 0.500
Ga 2i 0.499 0.108 0.598
Ga 2i 0.287 0.878 0.840
Ga 2i 0.008 0.257 0.994
Ga 2i 0.183 0.018 0.253
Ga 2i 0.516 0.376 0.893
Ga 2i 0.985 0.210 0.501
Ga 2i 0.301 0.357 0.364
Ga 2i 0.236 0.537 0.733
Co 2i 0.255 0.876 0.623
Zn has 8 or 10 neighbours at 2.45–2.96 Å (uncounted ones from 2.92); Ga has 7 to 9 neighbours at 2.46–3.13 Å (uncounted ones from 2.95); Co has 10 neighbours at 2.45–2.57 Å.
Volume 15.85 Å³/atom. Energy +24.2 meV/atom above DFT's lowest, where the learned potential had +8.2 above its own lowest of these.
On the final k-mesh, 6×6×3, the largest force is 0.085 eV/Å.
It is a metal, with 0.324 states per eV and atom at the Fermi level, whose weight in the atoms' spheres is 30% Co d, 26% Ga s, 21% Ga p, 8% Zn p and 5% Zn s.
The relaxation and the bands in r²SCAN+rVV10 took 5792 s on 60 CPU cores (Intel(R) Xeon(R) Processor), not counting earlier runs of it.

S1751, an ordered state, has 24 atoms in the cell that was calculated.
Relaxed:
P4/mbm; a 8.420, b 8.420, c 5.667, α 90.0, β 90.0, γ 90.0
Zn 4h 0.212 0.288 0.500
Zn 2d 0.500 0.000 0.000
Ga 16l 0.768 0.971 0.242
Co 2a 0.500 0.500 0.000
Zn has 8 neighbours at 2.55–2.65 Å; Ga has 7 neighbours at 2.40–2.79 Å (uncounted ones from 2.84); Co has 8 neighbours at 2.40 Å.
Volume 16.74 Å³/atom. Energy +26.4 meV/atom above DFT's lowest, where the learned potential had +32.4 above its own lowest of these.
On the final k-mesh, 6×4×4, the largest force is 0.069 eV/Å.
It is a metal, with 0.358 states per eV and atom at the Fermi level, whose weight in the atoms' spheres is 26% Co d, 23% Ga p, 21% Ga s, 15% Zn p and 5% Zn d.
The relaxation and the bands in r²SCAN+rVV10 took 58.12 CPU core-hours.

S515-a, an ordered state of polymorph S515, has 24 atoms in the cell that was calculated.
Its relaxation, from the learned potential's structure, with the volume in Å³/atom, the pressure in GPa, the largest force in eV/Å and the energy in meV/atom above the last step's:
17.022 -2.59 0.116 +5.95
16.683 -1.08 0.114 +2.99
16.500 +0.33 0.058 +0.19
16.543 -0.04 0.007 0.00
Relaxed:
I4/mcm; a 8.437, b 8.437, c 11.157, α 90.0, β 90.0, γ 90.0
Zn 8h 0.187 0.313 0.500
Zn 4b 0.000 0.500 0.250
Ga 32m 0.549 0.271 0.130
Co 4a 0.000 0.000 0.250
Zn has 8 neighbours at 2.56–2.69 Å; Ga has 8 neighbours at 2.39–2.80 Å; Co has 8 neighbours at 2.39 Å.

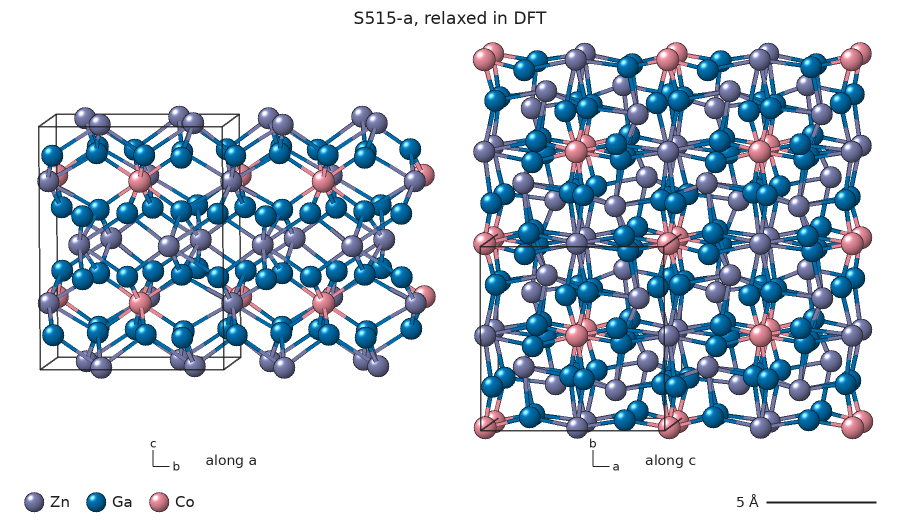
S515-a, relaxed in DFT, seen along a (left) and along c (right), with its conventional cell outlined.

Volume 16.54 Å³/atom. Energy +3.8 meV/atom above DFT's lowest, where the learned potential had +12.6 above its own lowest of these.
On the final k-mesh, 5×5×6, the largest force is 0.030 eV/Å.
It is a metal, with 0.289 states per eV and atom at the Fermi level, whose weight in the atoms' spheres is 23% Ga p, 23% Co d, 21% Ga s, 16% Zn p and 4% Zn s.
The relaxation and the bands in r²SCAN+rVV10 took 129.33 CPU core-hours.
The bands nearest the Fermi level, in eV from it:
Γ: -1.56 -1.16 -0.81 -0.81 0.11 0.34 0.64 0.64
X: -1.38 -1.21 -1.09 -0.90 -0.88 -0.85 -0.81 -0.33
P: -1.33 -1.33 -1.27 -1.27 -1.26 -1.26 -0.69 -0.69
N: -1.61 -1.61 -1.32 -1.32 -0.88 -0.88 -0.67 -0.67
M: -1.77 -1.31 -0.99 -0.88 -0.88 -0.60 -0.60 -0.34
S: -1.61 -1.54 -1.24 -1.18 -0.99 -0.89 -0.71 -0.63
S_0: -1.61 -1.54 -1.24 -1.18 -0.99 -0.89 -0.71 -0.63
R: -1.69 -1.50 -1.40 -1.17 -1.09 -0.96 -0.90 -0.82
G: -1.69 -1.50 -1.40 -1.17 -1.09 -0.96 -0.90 -0.82
0.5 of the way from Γ to X: -1.51 -1.30 -1.18 -1.05 -0.99 -0.41 -0.14 0.13
0.5 of the way from X to P: -1.36 -1.26 -1.22 -1.21 -1.16 -0.84 -0.47 -0.44
0.5 of the way from P to N: -1.45 -1.45 -1.28 -1.28 -0.81 -0.81 -0.68 -0.68
0.5 of the way from N to Γ: -1.27 -1.22 -1.11 -1.03 -0.81 -0.47 -0.12 -0.08
0.5 of the way from Γ to M: -1.43 -1.15 -0.73 -0.73 -0.67 -0.64 -0.27 -0.27
0.5 of the way from M to S: -1.76 -1.41 -1.01 -1.00 -0.83 -0.83 -0.65 -0.60
0.5 of the way from S_0 to Γ: -1.35 -1.28 -1.20 -1.10 -0.79 -0.53 -0.45 -0.07
0.5 of the way from X to R: -1.59 -1.39 -1.23 -1.11 -0.94 -0.89 -0.81 -0.58
0.5 of the way from G to M: -1.74 -1.50 -1.07 -1.03 -0.95 -0.92 -0.79 -0.69
The density of states per eV and atom, smeared by 0.1 eV, against the energy in eV from the Fermi level. An orbital's share counts only what lies in the atoms' spheres. Energies with no states are left out. Columns: total, Co d, Zn d, Ga s, Ga p.
-8.0: 3.11 0.00 2.80 0.07 0.02
-7.8: 4.99 0.00 4.67 0.04 0.02
-7.6: 1.79 0.00 1.62 0.04 0.01
-7.4: 0.52 0.00 0.33 0.06 0.01
-7.2: 0.37 0.00 0.16 0.07 0.01
-7.0: 0.27 0.00 0.08 0.07 0.01
-6.8: 0.26 0.00 0.07 0.07 0.01
-6.6: 0.29 0.00 0.06 0.08 0.01
-6.4: 0.24 0.00 0.04 0.07 0.01
-6.2: 0.26 0.00 0.04 0.08 0.01
-6.0: 0.23 0.00 0.03 0.06 0.01
-5.8: 0.22 0.01 0.02 0.06 0.01
-5.6: 0.26 0.01 0.02 0.07 0.02
-5.4: 0.23 0.01 0.02 0.06 0.02
-5.2: 0.24 0.01 0.02 0.06 0.02
-5.0: 0.28 0.01 0.02 0.07 0.02
-4.8: 0.29 0.01 0.02 0.07 0.02
-4.6: 0.28 0.01 0.02 0.07 0.02
-4.4: 0.27 0.01 0.01 0.07 0.02
-4.2: 0.25 0.02 0.01 0.06 0.02
-4.0: 0.31 0.02 0.01 0.07 0.03
-3.8: 0.31 0.03 0.01 0.06 0.03
-3.6: 0.30 0.03 0.01 0.06 0.03
-3.4: 0.29 0.03 0.01 0.04 0.03
-3.2: 0.30 0.03 0.01 0.04 0.04
-3.0: 0.34 0.05 0.01 0.04 0.04
-2.8: 0.41 0.08 0.01 0.03 0.05
-2.6: 0.52 0.13 0.01 0.04 0.06
-2.4: 0.65 0.21 0.01 0.04 0.07
-2.2: 0.69 0.28 0.01 0.03 0.06
-2.0: 0.65 0.25 0.01 0.03 0.06
-1.8: 0.56 0.20 0.01 0.03 0.06
-1.6: 0.49 0.20 0.01 0.03 0.05
-1.4: 0.58 0.26 0.01 0.03 0.05
-1.2: 0.62 0.24 0.01 0.03 0.05
-1.0: 0.54 0.22 0.01 0.03 0.04
-0.8: 0.55 0.22 0.01 0.03 0.05
-0.6: 0.42 0.13 0.01 0.03 0.04
-0.4: 0.36 0.08 0.01 0.03 0.04
-0.2: 0.33 0.05 0.01 0.03 0.04
0.0: 0.27 0.03 0.01 0.03 0.03
0.2: 0.33 0.04 0.01 0.05 0.04
0.4: 0.24 0.03 0.01 0.04 0.03
0.6: 0.29 0.04 0.01 0.06 0.03
0.8: 0.36 0.05 0.01 0.09 0.04
1.0: 0.31 0.04 0.01 0.08 0.04
1.2: 0.29 0.04 0.01 0.08 0.03
1.4: 0.27 0.03 0.01 0.07 0.03
1.6: 0.29 0.03 0.01 0.07 0.04
1.8: 0.34 0.04 0.01 0.09 0.04
2.0: 0.33 0.03 0.01 0.08 0.04
2.2: 0.39 0.04 0.01 0.10 0.05
2.4: 0.36 0.03 0.01 0.09 0.05
2.6: 0.37 0.03 0.01 0.09 0.05
2.8: 0.41 0.03 0.01 0.11 0.06
3.0: 0.35 0.03 0.01 0.09 0.05
3.2: 0.34 0.02 0.01 0.09 0.05
3.4: 0.40 0.02 0.01 0.11 0.06
3.6: 0.38 0.02 0.01 0.10 0.05
3.8: 0.40 0.02 0.01 0.10 0.06
4.0: 0.42 0.02 0.01 0.11 0.06
4.2: 0.41 0.02 0.01 0.13 0.06
4.4: 0.38 0.02 0.01 0.12 0.05
4.6: 0.43 0.02 0.01 0.12 0.06
4.8: 0.39 0.02 0.01 0.11 0.06
5.0: 0.40 0.01 0.01 0.13 0.05
5.2: 0.39 0.01 0.01 0.14 0.05
5.4: 0.42 0.01 0.01 0.19 0.06
5.6: 0.41 0.01 0.01 0.18 0.06
5.8: 0.47 0.01 0.01 0.25 0.07
6.0: 0.41 0.01 0.01 0.28 0.06

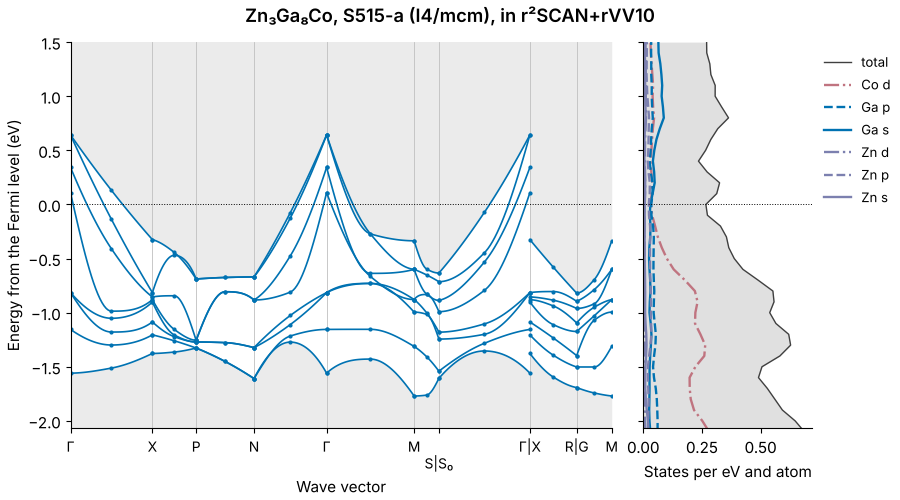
Bands and density of states of S515-a, in its cell of 24 atoms. It is a metal. Dots are calculated levels and lines join them in order of energy; only 8 bands round the Fermi level were kept, and any others lie in the grey areas.

S82, an ordered state, has 48 atoms in the cell that was calculated.
Its relaxation, from the learned potential's structure, with the volume in Å³/atom, the pressure in GPa, the largest force in eV/Å and the energy in meV/atom above the last step's:
16.265 -2.83 0.168 +4.95
15.942 -1.13 0.202 +1.67
15.760 +0.27 0.174 +0.22
15.812 -0.22 0.046 +0.13
15.819 -0.36 0.148 +0.12
15.794 -0.14 0.063 +0.10
15.779 -0.02 0.064 +0.01
15.791 -0.04 0.070 +0.01
15.816 -0.15 0.125 +0.06
15.819 -0.14 0.056 +0.06
15.844 -0.34 0.143 +0.12
15.779 -0.15 0.075 +0.03
15.751 +0.03 0.042 +0.05
15.748 +0.15 0.032 +0.05
15.769 +0.20 0.072 +0.02
15.836 -0.34 0.068 +0.11
15.796 -0.04 0.029 0.00
Relaxed:
P1; a 6.640, b 10.922, c 10.927, α 105.4, β 94.2, γ 94.2
Zn 0.998 0.623 0.872
Zn 0.751 0.749 0.998
Zn 0.757 0.497 0.263
Zn 0.245 0.751 0.494
Zn 0.232 0.486 0.745
Zn 0.499 0.124 0.876
Zn 0.253 0.247 0.004
Zn 0.264 0.016 0.258
Zn 0.501 0.877 0.128
Zn 0.500 0.627 0.374
Zn 0.753 0.250 0.501
Zn 0.740 0.005 0.738
Ga 0.869 0.752 0.398
Ga 0.014 0.152 0.154
Ga 0.791 0.496 0.015
Ga 0.618 0.594 0.751
Ga 0.131 0.759 0.112
Ga 0.978 0.861 0.843
Ga 0.713 0.489 0.507
Ga 0.352 0.390 0.239
Ga 0.881 0.247 0.904
Ga 0.014 0.650 0.633
Ga 0.292 0.498 0.512
Ga 0.124 0.598 0.251
Ga 0.142 0.254 0.599
Ga 0.993 0.351 0.353
Ga 0.212 0.484 0.000
Ga 0.845 0.383 0.739
Ga 0.360 0.246 0.403
Ga 0.513 0.636 0.135
Ga 0.264 0.000 0.003
Ga 0.124 0.098 0.750
Ga 0.651 0.265 0.112
Ga 0.488 0.363 0.850
Ga 0.196 0.995 0.494
Ga 0.881 0.909 0.249
Ga 0.367 0.742 0.888
Ga 0.505 0.149 0.636
Ga 0.802 0.010 0.505
Ga 0.653 0.116 0.266
Ga 0.652 0.763 0.613
Ga 0.492 0.869 0.369
Ga 0.728 0.998 0.997
Ga 0.347 0.887 0.731
Co 0.002 0.375 0.127
Co 0.001 0.129 0.377
Co 0.997 0.875 0.623
Co 0.501 0.373 0.625
Zn has 10 neighbours at 2.44–2.89 Å; Ga has 8 or 9 neighbours at 2.46–3.08 Å (uncounted ones from 2.97); Co has 10 neighbours at 2.44–2.59 Å.

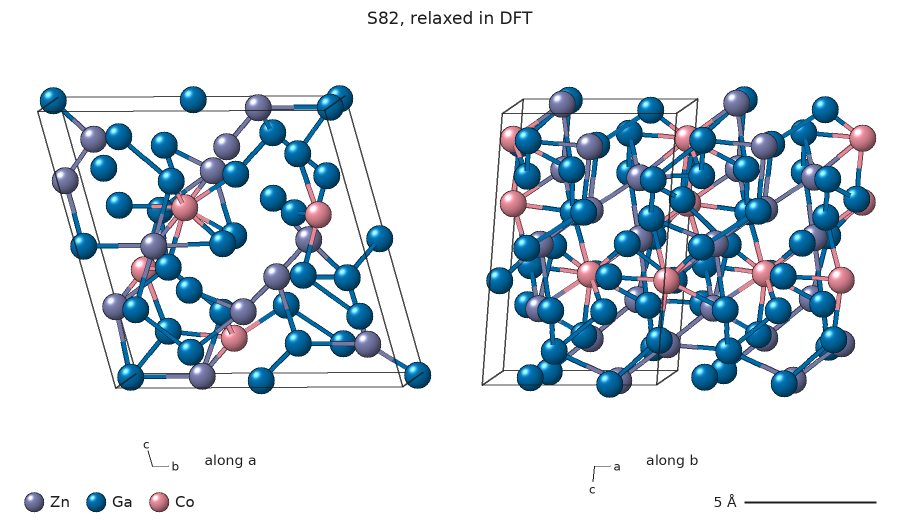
S82, relaxed in DFT, seen along a (left) and along b (right), with its conventional cell outlined.

Volume 15.80 Å³/atom. Energy +19.6 meV/atom above DFT's lowest, where the learned potential had +7.2 above its own lowest of these.
On the final k-mesh, 5×3×3, the largest force is 0.117 eV/Å.
It is a metal, with 0.317 states per eV and atom at the Fermi level, whose weight in the atoms' spheres is 33% Co d, 22% Ga s, 22% Ga p, 9% Zn p and 5% Zn s.
The relaxation and the bands in r²SCAN+rVV10 took 10638 s on 60 CPU cores (AMD EPYC), not counting earlier runs of it.
The density of states per eV and atom, smeared by 0.1 eV, against the energy in eV from the Fermi level. An orbital's share counts only what lies in the atoms' spheres. Energies with no states are left out. Columns: total, Co d, Zn d, Ga s, Ga p.
-8.0: 2.62 0.01 2.30 0.07 0.02
-7.8: 3.53 0.01 3.24 0.04 0.01
-7.6: 2.01 0.00 1.81 0.04 0.01
-7.4: 0.66 0.00 0.48 0.05 0.01
-7.2: 0.36 0.00 0.17 0.06 0.01
-7.0: 0.24 0.00 0.08 0.05 0.01
-6.8: 0.25 0.00 0.06 0.06 0.01
-6.6: 0.24 0.00 0.05 0.06 0.01
-6.4: 0.24 0.00 0.04 0.07 0.01
-6.2: 0.31 0.00 0.04 0.09 0.01
-6.0: 0.30 0.00 0.04 0.09 0.01
-5.8: 0.23 0.00 0.02 0.07 0.01
-5.6: 0.20 0.00 0.02 0.06 0.01
-5.4: 0.31 0.01 0.03 0.09 0.02
-5.2: 0.25 0.01 0.02 0.07 0.01
-5.0: 0.21 0.01 0.01 0.06 0.01
-4.8: 0.28 0.01 0.02 0.08 0.02
-4.6: 0.29 0.01 0.02 0.08 0.02
-4.4: 0.29 0.01 0.01 0.07 0.02
-4.2: 0.30 0.02 0.01 0.07 0.02
-4.0: 0.24 0.02 0.01 0.06 0.02
-3.8: 0.32 0.03 0.01 0.07 0.03
-3.6: 0.33 0.03 0.01 0.07 0.03
-3.4: 0.30 0.03 0.01 0.05 0.03
-3.2: 0.34 0.04 0.01 0.05 0.03
-3.0: 0.39 0.06 0.01 0.05 0.04
-2.8: 0.37 0.07 0.01 0.04 0.04
-2.6: 0.39 0.09 0.01 0.04 0.04
-2.4: 0.43 0.12 0.01 0.04 0.04
-2.2: 0.49 0.17 0.01 0.04 0.04
-2.0: 0.55 0.21 0.01 0.04 0.04
-1.8: 0.61 0.26 0.01 0.04 0.05
-1.6: 0.70 0.33 0.01 0.04 0.05
-1.4: 0.64 0.30 0.01 0.03 0.05
-1.2: 0.61 0.26 0.01 0.04 0.05
-1.0: 0.56 0.21 0.01 0.04 0.05
-0.8: 0.52 0.17 0.01 0.04 0.05
-0.6: 0.44 0.14 0.01 0.04 0.05
-0.4: 0.42 0.10 0.01 0.04 0.05
-0.2: 0.40 0.08 0.01 0.05 0.05
0.0: 0.31 0.06 0.01 0.04 0.04
0.2: 0.27 0.04 0.01 0.04 0.03
0.4: 0.20 0.03 0.01 0.03 0.03
0.6: 0.21 0.03 0.01 0.04 0.03
0.8: 0.24 0.03 0.01 0.04 0.03
1.0: 0.32 0.04 0.01 0.06 0.04
1.2: 0.38 0.05 0.01 0.07 0.05
1.4: 0.38 0.05 0.01 0.08 0.04
1.6: 0.42 0.05 0.01 0.09 0.05
1.8: 0.36 0.04 0.01 0.08 0.04
2.0: 0.37 0.04 0.01 0.08 0.05
2.2: 0.32 0.03 0.01 0.06 0.04
2.4: 0.32 0.03 0.01 0.06 0.04
2.6: 0.41 0.03 0.01 0.07 0.06
2.8: 0.41 0.03 0.01 0.06 0.06
3.0: 0.43 0.03 0.01 0.07 0.06
3.2: 0.36 0.02 0.01 0.06 0.05
3.4: 0.41 0.02 0.01 0.07 0.06
3.6: 0.40 0.02 0.01 0.06 0.06
3.8: 0.36 0.02 0.01 0.05 0.06
4.0: 0.33 0.02 0.01 0.05 0.05
4.2: 0.33 0.01 0.01 0.05 0.05
4.4: 0.42 0.02 0.01 0.06 0.06
4.6: 0.47 0.02 0.01 0.06 0.07
4.8: 0.39 0.02 0.01 0.06 0.06
5.0: 0.36 0.01 0.01 0.05 0.06
5.2: 0.39 0.01 0.01 0.05 0.06
5.4: 0.37 0.01 0.01 0.05 0.06

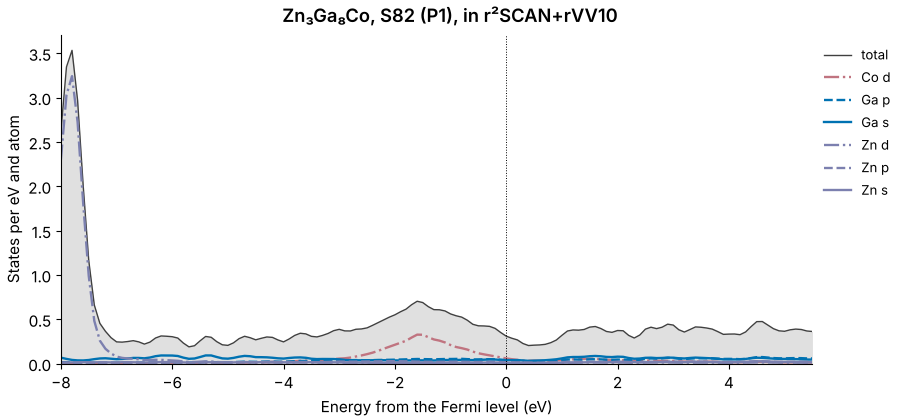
Density of states of S82, smeared by 0.1 eV. It is a metal. No bands along a path were calculated for this cell of 48 atoms.

S89, an ordered state, has 48 atoms in the cell that was calculated.
Relaxed:
C2; a 13.236, b 17.431, c 6.620, α 90.0, β 97.3, γ 90.0
Zn 4c 0.133 0.126 0.267
Zn 4c 0.619 0.880 0.240
Zn 4c 0.747 0.876 0.001
Zn 4c 0.382 0.124 0.759
Zn 2b 0.500 0.376 0.500
Zn 4c 0.866 0.870 0.738
Zn 2b 0.500 0.625 0.500
Ga 4c 0.439 0.822 0.154
Ga 4c 0.851 0.008 0.985
Ga 4c 0.247 0.245 0.211
Ga 4c 0.324 0.079 0.361
Ga 4c 0.575 0.671 0.884
Ga 4c 0.506 0.001 0.302
Ga 4c 0.671 0.925 0.629
Ga 4c 0.433 0.324 0.132
Ga 4c 0.359 0.007 0.995
Ga 4c 0.570 0.171 0.857
Ga 4c 0.253 0.241 0.789
Ga 4c 0.608 0.759 0.484
Ga 4c 0.994 0.998 0.734
Ga 4c 0.814 0.930 0.370
Ga 4c 0.396 0.242 0.512
Ga 4c 0.191 0.079 0.652
Co 4c 0.252 0.125 0.001
Co 2b 0.500 0.874 0.500
Co 2b 0.500 0.125 0.500
Zn has 10 neighbours at 2.46–2.92 Å; Ga has 7 to 9 neighbours at 2.46–3.12 Å (uncounted ones from 2.92); Co has 10 neighbours at 2.46–2.58 Å.
Volume 15.78 Å³/atom. Energy +20.4 meV/atom above DFT's lowest, where the learned potential had +7.3 above its own lowest of these.
On the final k-mesh, 5×3×3, the largest force is 0.093 eV/Å.
It is a metal, with 0.333 states per eV and atom at the Fermi level, whose weight in the atoms' spheres is 32% Co d, 24% Ga s, 21% Ga p, 8% Zn p and 5% Zn s.
The relaxation and the bands in r²SCAN+rVV10 took 9764 s on 60 CPU cores (Intel(R) Xeon(R) Processor), not counting earlier runs of it.

S91, an ordered state, has 24 atoms in the cell that was calculated.
Its relaxation, from the learned potential's structure, with the volume in Å³/atom, the pressure in GPa, the largest force in eV/Å and the energy in meV/atom above the last step's:
16.265 -2.57 0.105 +25.79
15.942 -1.00 0.114 +22.84
15.867 -0.28 0.091 +17.74
15.837 +0.17 0.091 +13.39
15.825 +1.06 0.042 +12.72
15.901 +0.02 0.032 +12.37
15.901 +0.33 0.131 +13.75
15.830 +0.04 0.013 +9.06
15.805 +0.08 0.010 +8.85
15.803 -0.01 0.004 +8.81
15.770 0.00 0.006 +8.75
15.695 +0.23 0.029 +9.62
15.770 +0.08 0.063 +0.27
15.767 -0.01 0.006 0.00
Relaxed:
P4/mcc; a 6.186, b 6.186, c 9.889, α 90.0, β 90.0, γ 90.0
Zn 2a 0.000 0.000 0.250
Zn 2b 0.000 0.000 0.500
Zn 2d 0.500 0.500 0.000
Ga 16n 0.363 0.838 0.861
Co 2c 0.500 0.500 0.250
Zn has 10 neighbours at 2.47–2.82 Å; Ga has 8 neighbours at 2.51–2.82 Å; Co has 10 neighbours at 2.47–2.51 Å.

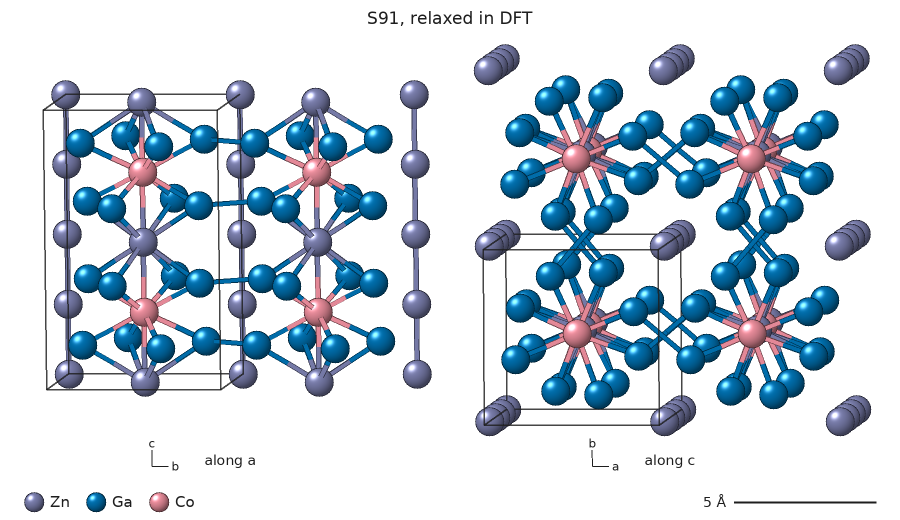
S91, relaxed in DFT, seen along a (left) and along c (right), with its conventional cell outlined.

Volume 15.77 Å³/atom. Energy +18.5 meV/atom above DFT's lowest, where the learned potential had +7.3 above its own lowest of these.
On the final k-mesh, 6×6×4, the largest force is 0.033 eV/Å.
It is a metal, with 0.321 states per eV and atom at the Fermi level, whose weight in the atoms' spheres is 31% Co d, 26% Ga s, 20% Ga p, 8% Zn p and 5% Zn s.
The relaxation and the bands in r²SCAN+rVV10 took 2866 s on 60 CPU cores (AMD EPYC), not counting earlier runs of it.
The bands nearest the Fermi level, in eV from it:
Γ: -1.37 -1.16 -1.16 -1.12 -1.11 -1.09 -1.04 -0.25 0.39 0.51 0.51 0.65 0.65 1.37 1.85 2.11
X: -0.89 -0.89 -0.81 -0.57 -0.32 -0.28 -0.16 -0.08 0.78 0.97 1.29 1.58 1.60 2.12 2.17 2.52
M: -1.09 -0.72 -0.62 -0.55 -0.55 0.04 0.04 0.19 0.28 0.59 0.71 1.06 1.06 1.40 1.40 1.74
Z: -1.33 -1.33 -1.33 -1.33 -0.29 -0.29 -0.27 -0.27 0.52 0.52 0.78 0.78 1.06 1.06 1.06 1.06
R: -1.25 -1.25 -0.59 -0.59 -0.58 -0.58 -0.14 -0.14 0.41 0.41 1.89 1.89 2.21 2.21 2.36 2.36
A: -0.97 -0.97 -0.44 -0.44 0.03 0.03 0.48 0.48 0.48 0.48 1.25 1.25 1.26 1.26 1.59 1.59
0.5 of the way from Γ to X: -1.27 -1.17 -1.06 -0.87 -0.73 -0.69 0.36 0.41 0.70 0.95 1.27 1.31 1.60 1.84 1.90 2.07
0.5 of the way from X to M: -1.17 -1.14 -0.89 -0.88 -0.54 -0.23 -0.12 -0.01 0.67 0.89 1.25 1.39 1.78 1.84 1.95 2.03
0.5 of the way from M to Γ: -1.20 -1.08 -0.92 -0.87 -0.63 -0.33 -0.22 -0.09 0.63 0.81 1.54 1.67 2.13 2.17 2.48 2.72
0.5 of the way from Γ to Z: -1.39 -1.37 -1.21 -1.21 -0.90 -0.70 -0.42 -0.25 0.31 0.38 0.38 1.38 1.52 1.53 1.53 1.87
0.5 of the way from Z to R: -1.10 -1.10 -0.74 -0.74 -0.40 -0.40 -0.22 -0.22 -0.05 -0.05 0.67 0.67 1.45 1.45 2.56 2.56
0.5 of the way from R to A: -0.91 -0.91 -0.18 -0.18 -0.12 -0.12 0.09 0.09 0.54 0.54 1.35 1.35 1.74 1.74 1.96 1.96
0.5 of the way from A to Z: -0.98 -0.98 -0.69 -0.69 -0.46 -0.46 0.10 0.10 0.65 0.65 1.38 1.38 1.83 1.83 1.96 1.96
0.5 of the way from X to R: -1.07 -0.91 -0.86 -0.80 -0.55 -0.47 -0.36 -0.10 0.67 0.84 2.06 2.27 2.29 2.37 2.58 2.65
0.5 of the way from M to A: -0.81 -0.67 -0.67 -0.64 -0.41 -0.36 -0.36 0.16 0.38 0.52 1.02 1.35 1.35 1.62 1.66 1.69
The density of states per eV and atom, smeared by 0.1 eV, against the energy in eV from the Fermi level. An orbital's share counts only what lies in the atoms' spheres. Energies with no states are left out. Columns: total, Co d, Zn d, Ga s, Ga p.
-8.0: 2.96 0.01 2.63 0.06 0.02
-7.8: 3.17 0.00 2.90 0.04 0.01
-7.6: 1.81 0.00 1.61 0.04 0.01
-7.4: 0.93 0.00 0.75 0.05 0.01
-7.2: 0.33 0.00 0.15 0.05 0.01
-7.0: 0.27 0.00 0.08 0.06 0.01
-6.8: 0.28 0.00 0.06 0.06 0.01
-6.6: 0.30 0.00 0.05 0.08 0.01
-6.4: 0.18 0.00 0.03 0.05 0.01
-6.2: 0.27 0.00 0.03 0.08 0.01
-6.0: 0.30 0.00 0.03 0.09 0.01
-5.8: 0.26 0.00 0.02 0.07 0.01
-5.6: 0.25 0.00 0.02 0.07 0.02
-5.4: 0.23 0.00 0.02 0.07 0.01
-5.2: 0.28 0.01 0.02 0.08 0.02
-5.0: 0.24 0.01 0.02 0.07 0.02
-4.8: 0.29 0.01 0.02 0.08 0.02
-4.6: 0.26 0.01 0.01 0.07 0.02
-4.4: 0.30 0.01 0.01 0.07 0.02
-4.2: 0.24 0.01 0.01 0.06 0.02
-4.0: 0.25 0.02 0.01 0.06 0.02
-3.8: 0.32 0.02 0.01 0.07 0.03
-3.6: 0.31 0.03 0.01 0.06 0.03
-3.4: 0.31 0.03 0.01 0.05 0.03
-3.2: 0.35 0.05 0.01 0.05 0.04
-3.0: 0.43 0.07 0.01 0.06 0.04
-2.8: 0.36 0.07 0.01 0.04 0.04
-2.6: 0.36 0.09 0.01 0.03 0.03
-2.4: 0.52 0.15 0.01 0.04 0.05
-2.2: 0.58 0.20 0.01 0.04 0.05
-2.0: 0.68 0.29 0.01 0.03 0.05
-1.8: 0.54 0.22 0.01 0.03 0.04
-1.6: 0.49 0.22 0.01 0.03 0.04
-1.4: 0.60 0.30 0.01 0.03 0.04
-1.2: 0.60 0.27 0.01 0.04 0.05
-1.0: 0.57 0.20 0.01 0.05 0.06
-0.8: 0.57 0.19 0.01 0.06 0.06
-0.6: 0.52 0.14 0.01 0.05 0.06
-0.4: 0.36 0.07 0.01 0.04 0.04
-0.2: 0.35 0.07 0.01 0.05 0.04
0.0: 0.34 0.06 0.01 0.05 0.04
0.2: 0.23 0.04 0.01 0.04 0.03
0.4: 0.25 0.05 0.01 0.04 0.03
0.6: 0.23 0.04 0.01 0.05 0.03
0.8: 0.24 0.04 0.01 0.05 0.03
1.0: 0.28 0.04 0.01 0.06 0.03
1.2: 0.35 0.05 0.01 0.08 0.04
1.4: 0.41 0.05 0.01 0.10 0.05
1.6: 0.47 0.05 0.01 0.11 0.06
1.8: 0.34 0.04 0.01 0.09 0.04
2.0: 0.37 0.04 0.01 0.09 0.05
2.2: 0.31 0.03 0.01 0.08 0.04
2.4: 0.37 0.03 0.01 0.09 0.05
2.6: 0.33 0.03 0.01 0.08 0.04
2.8: 0.39 0.03 0.01 0.09 0.06
3.0: 0.48 0.04 0.01 0.11 0.07
3.2: 0.33 0.03 0.01 0.08 0.05
3.4: 0.40 0.03 0.01 0.09 0.06
3.6: 0.40 0.02 0.01 0.09 0.06
3.8: 0.37 0.02 0.01 0.08 0.06
4.0: 0.35 0.02 0.01 0.09 0.05
4.2: 0.34 0.02 0.01 0.11 0.05
4.4: 0.39 0.02 0.01 0.12 0.06
4.6: 0.45 0.02 0.01 0.13 0.07
4.8: 0.37 0.01 0.01 0.14 0.06
5.0: 0.40 0.02 0.01 0.15 0.06
5.2: 0.41 0.02 0.01 0.16 0.06
5.4: 0.41 0.01 0.01 0.14 0.06
5.6: 0.38 0.01 0.01 0.16 0.06
5.8: 0.27 0.01 0.01 0.16 0.05
6.0: 0.40 0.01 0.01 0.29 0.07
6.2: 0.60 0.01 0.02 0.63 0.10

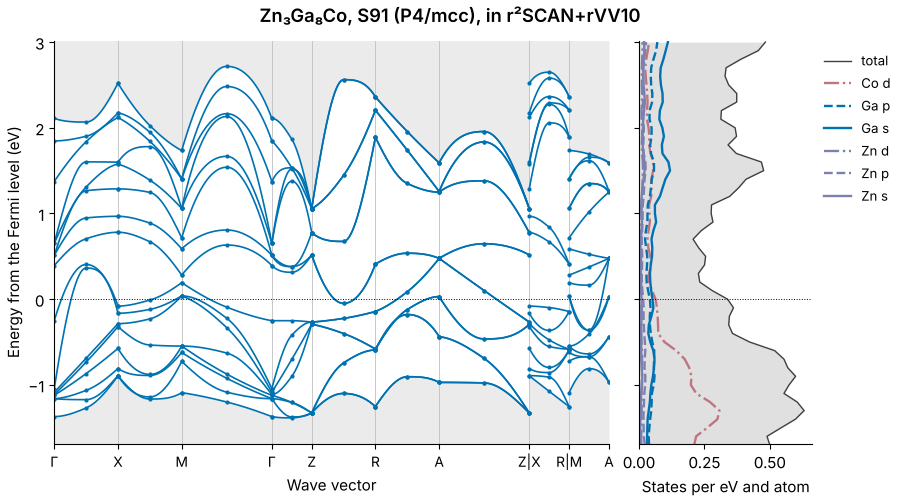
Bands and density of states of S91, in its cell of 24 atoms. It is a metal. Dots are calculated levels and lines join them in order of energy; only 16 bands round the Fermi level were kept, and any others lie in the grey areas.
